# Carrier masses and polarons: BeXe5Cl12, polymorph S42

The bands are VASP's, in r²SCAN, with a Hubbard U where the polymorph has one.

The nominal charges in BeXe5Cl12 are Be +2, Xe +2 and Cl -1.

## Carrier masses and polarons of BeXe5Cl12 (S42)

The values are those of state S42, which stands for the polymorph.

### The bands

The cell, in Å, is the one relaxed in r²SCAN+rVV10, with 36 atoms. Tensors below are in its Cartesian frame, directions in square brackets are the nearest short multiples of its vectors, within 8°, and k-points are fractions of its reciprocal vectors.

```
    5.2094    -0.0079    -0.0756
    0.2044    14.8405     0.1959
    1.7312     4.8092    16.6265
```

The density was found in r²SCAN without spin–orbit coupling, in VASP, with plane waves to 500 eV on a 5×2×2 mesh. rVV10, which serves the forces, is left out.

VASP printed these iterations, with the energy, its change and the residuals:

```
       N       E                     dE             d eps       ncg     rms          rms(c)
DAV:   1    -0.403170624487E+03   -0.40317E+03   -0.60342E+00  4056   0.759E+00    0.393E+00
DAV:   2    -0.403140345359E+03    0.30279E-01   -0.18170E-01  4544   0.105E+00    0.242E+00
DAV:   3    -0.403138786648E+03    0.15587E-02   -0.77181E-02  4416   0.639E-01    0.428E-01
DAV:   4    -0.403138815099E+03   -0.28451E-04   -0.73760E-03  4384   0.232E-01    0.169E-01
DAV:   5    -0.403138563258E+03    0.25184E-03   -0.15258E-03  4536   0.972E-02    0.917E-02
DAV:   6    -0.403138540519E+03    0.22740E-04   -0.33556E-04  4304   0.554E-02    0.260E-02
DAV:   7    -0.403138537070E+03    0.34484E-05   -0.13468E-04  3280   0.306E-02    0.154E-02
DAV:   8    -0.403138528032E+03    0.90387E-05   -0.32896E-05  2520   0.188E-02    0.969E-03
DAV:   9    -0.403138520420E+03    0.76115E-05   -0.13574E-05  2752   0.173E-02    0.503E-03
DAV:  10    -0.403138520239E+03    0.18081E-06   -0.15903E-05  2376   0.121E-02
   1 F= -.40313852E+03 E0= -.40313852E+03  d E =-.921092E-15
```

Transport needs the bands' slopes within a few kT of each edge, which a uniform mesh smooths over where a valley is narrow. So the levels were found on an 8×4×4 mesh. No band bends sharply enough near an edge to need a finer spacing there. The mesh has 68 distinct k-points. 30 valence and 10 conduction bands come within 1.2 eV of the edges, and BoltzTraP2 fitted each by a Fourier series that reaches 122 Å in real space. The density, the levels and the fit took 3201 s on 16 CPUs (Intel Xeon).

These are the levels in eV that VASP returned at those k-points, beginning with the nearest to either edge. V1 is the highest valence level and C1 the lowest conduction level.

| k | V3 | V2 | V1 | C1 | C2 | C3 |
| --- | --- | --- | --- | --- | --- | --- |
| (0.5, 0.5, 0) | −1.7296 | −1.6940 | −1.6177 | 1.2089 | 1.3044 | 1.3506 |
| (0.5, 0.5, 0.25) | −1.7305 | −1.6940 | −1.6177 | 1.2090 | 1.3044 | 1.3508 |
| (0.5, 0.5, 0.5) | −1.7315 | −1.6941 | −1.6177 | 1.2090 | 1.3044 | 1.3510 |
| (0, 0, 0.5) | −1.7977 | −1.7755 | −1.7554 | 1.1485 | 1.3020 | 1.3317 |
| (0, 0, 0.25) | −1.7968 | −1.7744 | −1.7544 | 1.1487 | 1.3021 | 1.3311 |
| (0, 0.25, 0.5) | −1.7977 | −1.7777 | −1.7532 | 1.1488 | 1.3004 | 1.3342 |
| (0, 0.25, −0.25) | −1.7977 | −1.7733 | −1.7544 | 1.1488 | 1.3013 | 1.3333 |
| (0, 0, 0) | −1.7961 | −1.7733 | −1.7534 | 1.1489 | 1.3022 | 1.3305 |
| (0, 0.25, 0) | −1.7960 | −1.7734 | −1.7529 | 1.1490 | 1.3013 | 1.3328 |
| (0, 0.25, 0.25) | −1.7959 | −1.7777 | −1.7518 | 1.1490 | 1.3005 | 1.3337 |
| (0, 0.5, 0) | −1.7960 | −1.7739 | −1.7522 | 1.1491 | 1.3009 | 1.3345 |
| (0, 0.5, 0.25) | −1.7968 | −1.7768 | −1.7518 | 1.1491 | 1.3001 | 1.3353 |
| (0, 0.5, 0.5) | −1.7978 | −1.7795 | −1.7514 | 1.1492 | 1.2994 | 1.3361 |
| (0.5, 0.25, −0.25) | −1.7313 | −1.6942 | −1.6185 | 1.2090 | 1.3051 | 1.3511 |
| (0.5, 0.25, 0) | −1.7307 | −1.6940 | −1.6186 | 1.2089 | 1.3050 | 1.3510 |
| (0.5, 0.25, 0.5) | −1.7325 | −1.6942 | −1.6186 | 1.2090 | 1.3051 | 1.3513 |
| (0.5, 0.25, 0.25) | −1.7316 | −1.6940 | −1.6187 | 1.2090 | 1.3051 | 1.3511 |
| (0.5, 0, 0.5) | −1.7335 | −1.6943 | −1.6195 | 1.2090 | 1.3058 | 1.3515 |
| (0.5, 0, 0.25) | −1.7324 | −1.6942 | −1.6196 | 1.2089 | 1.3058 | 1.3514 |
| (0.5, 0, 0) | −1.7317 | −1.6941 | −1.6197 | 1.2089 | 1.3057 | 1.3513 |
| (0.125, 0.5, 0.25) | −1.7918 | −1.7720 | −1.7607 | 1.1517 | 1.3044 | 1.3355 |
| (0.125, 0.5, 0.5) | −1.7963 | −1.7690 | −1.7579 | 1.1518 | 1.3043 | 1.3355 |
| (0.125, −0.25, 0.5) | −1.7911 | −1.7687 | −1.7611 | 1.1518 | 1.3034 | 1.3349 |
| (0.125, −0.25, −0.25) | −1.7906 | −1.7665 | −1.7603 | 1.1520 | 1.3031 | 1.3348 |
| (0.125, 0.5, 0) | −1.7914 | −1.7730 | −1.7570 | 1.1521 | 1.3039 | 1.3359 |
| (0.125, 0.5, −0.25) | −1.7961 | −1.7689 | −1.7550 | 1.1521 | 1.3038 | 1.3358 |
| (0.125, −0.25, 0.25) | −1.7894 | −1.7717 | −1.7623 | 1.1521 | 1.3035 | 1.3343 |
| (0.125, 0, −0.25) | −1.7917 | −1.7667 | −1.7593 | 1.1523 | 1.3053 | 1.3341 |
| (0.125, 0.25, 0) | −1.7910 | −1.7708 | −1.7590 | 1.1523 | 1.3062 | 1.3349 |
| (0.125, −0.25, 0) | −1.7884 | −1.7711 | −1.7604 | 1.1523 | 1.3033 | 1.3342 |
| (0.125, 0, 0.5) | −1.7949 | −1.7699 | −1.7577 | 1.1524 | 1.3053 | 1.3339 |
| (0.125, 0.25, 0.25) | −1.7933 | −1.7723 | −1.7597 | 1.1524 | 1.3064 | 1.3341 |
| (0.125, 0.25, −0.25) | −1.7971 | −1.7688 | −1.7544 | 1.1524 | 1.3054 | 1.3358 |
| (0.125, 0.25, 0.5) | −1.7995 | −1.7703 | −1.7551 | 1.1525 | 1.3056 | 1.3351 |
| (0.125, 0, 0) | −1.7879 | −1.7677 | −1.7637 | 1.1526 | 1.3055 | 1.3332 |
| (0.125, 0, 0.25) | −1.7913 | −1.7718 | −1.7610 | 1.1527 | 1.3055 | 1.3329 |
| (0.25, −0.25, 0.5) | −1.7860 | −1.7631 | −1.7305 | 1.1647 | 1.3085 | 1.3406 |
| (0.25, −0.25, −0.25) | −1.7857 | −1.7686 | −1.7289 | 1.1647 | 1.3084 | 1.3409 |
| (0.25, 0.5, 0.5) | −1.7848 | −1.7615 | −1.7309 | 1.1650 | 1.3096 | 1.3404 |
| (0.25, 0.5, 0.25) | −1.7839 | −1.7664 | −1.7342 | 1.1651 | 1.3097 | 1.3402 |
| (0.25, −0.25, 0) | −1.7863 | −1.7728 | −1.7315 | 1.1653 | 1.3081 | 1.3405 |
| (0.25, −0.25, 0.25) | −1.7854 | −1.7667 | −1.7333 | 1.1653 | 1.3082 | 1.3402 |
| (0.25, 0, 0) | −1.7854 | −1.7726 | −1.7331 | 1.1654 | 1.3101 | 1.3402 |
| (0.25, 0, −0.25) | −1.7875 | −1.7649 | −1.7307 | 1.1654 | 1.3101 | 1.3404 |
| (0.25, 0.5, −0.25) | −1.7838 | −1.7652 | −1.7299 | 1.1655 | 1.3092 | 1.3402 |
| (0.25, 0.5, 0) | −1.7824 | −1.7719 | −1.7329 | 1.1656 | 1.3093 | 1.3400 |
| (0.25, 0.25, 0) | −1.7787 | −1.7743 | −1.7344 | 1.1657 | 1.3111 | 1.3400 |
| (0.25, 0.25, 0.25) | −1.7876 | −1.7632 | −1.7353 | 1.1657 | 1.3112 | 1.3397 |
| (0.25, 0, 0.5) | −1.7887 | −1.7584 | −1.7318 | 1.1659 | 1.3099 | 1.3398 |
| (0.25, 0, 0.25) | −1.7883 | −1.7638 | −1.7343 | 1.1660 | 1.3099 | 1.3397 |
| (0.25, 0.25, 0.5) | −1.7868 | −1.7568 | −1.7325 | 1.1662 | 1.3110 | 1.3395 |
| (0.25, 0.25, −0.25) | −1.7838 | −1.7626 | −1.7318 | 1.1662 | 1.3109 | 1.3397 |
| (0.375, 0.5, −0.25) | −1.7591 | −1.7269 | −1.6570 | 1.1918 | 1.3082 | 1.3476 |
| (0.375, 0.5, 0.5) | −1.7532 | −1.7260 | −1.6571 | 1.1915 | 1.3085 | 1.3476 |
| (0.375, −0.25, 0.5) | −1.7547 | −1.7265 | −1.6572 | 1.1916 | 1.3076 | 1.3478 |
| (0.375, −0.25, −0.25) | −1.7634 | −1.7255 | −1.6574 | 1.1914 | 1.3077 | 1.3480 |
| (0.375, 0.5, 0) | −1.7575 | −1.7287 | −1.6575 | 1.1919 | 1.3081 | 1.3474 |
| (0.375, −0.25, 0.25) | −1.7528 | −1.7292 | −1.6576 | 1.1919 | 1.3073 | 1.3477 |
| (0.375, 0.5, 0.25) | −1.7524 | −1.7278 | −1.6577 | 1.1917 | 1.3083 | 1.3474 |
| (0.375, 0.25, −0.25) | −1.7577 | −1.7289 | −1.6578 | 1.1916 | 1.3096 | 1.3473 |
| (0.375, −0.25, 0) | −1.7619 | −1.7275 | −1.6578 | 1.1917 | 1.3074 | 1.3479 |
| (0.375, 0, 0.5) | −1.7514 | −1.7292 | −1.6579 | 1.1916 | 1.3088 | 1.3475 |
| (0.375, 0.25, 0.5) | −1.7499 | −1.7286 | −1.6579 | 1.1915 | 1.3098 | 1.3473 |
| (0.375, 0, −0.25) | −1.7618 | −1.7269 | −1.6583 | 1.1912 | 1.3090 | 1.3477 |
| (0.375, 0, 0.25) | −1.7520 | −1.7293 | −1.6585 | 1.1914 | 1.3089 | 1.3476 |
| (0.375, 0.25, 0) | −1.7585 | −1.7281 | −1.6586 | 1.1913 | 1.3097 | 1.3472 |
| (0.375, 0.25, 0.25) | −1.7521 | −1.7274 | −1.6587 | 1.1912 | 1.3099 | 1.3473 |
| (0.375, 0, 0) | −1.7618 | −1.7270 | −1.6590 | 1.1911 | 1.3091 | 1.3477 |

BoltzTraP2 returned −1.6178 eV for the valence band's top and 1.1485 eV for the conduction band's bottom. Their difference is a gap of 2.766 eV, against 2.780 eV in the run that relaxed the cell, which had rVV10 and other settings. A semilocal gap is too narrow, and a hybrid functional widens it by mixing in exact exchange. In separate runs in our DFT code, the dielectric-dependent hybrid of r²SCAN made this state's gap 3.615 eV wider than r²SCAN did, so for transport the two sides were moved that much further apart. That matters only for carriers that heat excites across it, and leaves the masses as they are.

A series can swing between its points, so 40 further k-points beside the edges were calculated and kept out of the fit:

| k | V1 calculated | V1 fitted | C1 calculated | C1 fitted |
| --- | --- | --- | --- | --- |
| (0.004, −0.018, −0.011) | −1.7534 | −1.7534 | 1.1489 | 1.1489 |
| (−0.02, −0.013, 0.028) | −1.7538 | −1.7540 | 1.1490 | 1.1490 |
| (−0.012, 0.048, −0.071) | −1.7538 | −1.7539 | 1.1490 | 1.1489 |
| (−0.051, 0.088, 0.057) | −1.7550 | −1.7566 | 1.1496 | 1.1495 |
| (0.004, −0.018, 0.239) | −1.7546 | −1.7545 | 1.1487 | 1.1487 |
| (−0.02, −0.013, 0.278) | −1.7547 | −1.7549 | 1.1487 | 1.1487 |
| (−0.012, 0.048, 0.179) | −1.7536 | −1.7539 | 1.1489 | 1.1488 |
| (−0.051, 0.088, 0.307) | −1.7552 | −1.7565 | 1.1493 | 1.1492 |
| (0.004, −0.018, 0.489) | −1.7554 | −1.7554 | 1.1485 | 1.1485 |
| (−0.02, −0.013, −0.472) | −1.7554 | −1.7554 | 1.1486 | 1.1486 |
| (−0.012, 0.048, 0.429) | −1.7551 | −1.7552 | 1.1486 | 1.1486 |
| (−0.051, 0.088, −0.443) | −1.7570 | −1.7572 | 1.1492 | 1.1492 |
| (0.004, 0.232, −0.011) | −1.7531 | −1.7530 | 1.1490 | 1.1490 |
| (−0.02, 0.237, 0.028) | −1.7528 | −1.7533 | 1.1491 | 1.1491 |
| (−0.012, 0.298, −0.071) | −1.7535 | −1.7536 | 1.1490 | 1.1490 |
| (−0.051, 0.338, 0.057) | −1.7531 | −1.7543 | 1.1496 | 1.1496 |
| (0.004, 0.232, 0.239) | −1.7520 | −1.7519 | 1.1490 | 1.1490 |
| (−0.02, 0.237, 0.278) | −1.7521 | −1.7528 | 1.1491 | 1.1490 |
| (−0.012, 0.298, 0.179) | −1.7515 | −1.7519 | 1.1492 | 1.1491 |
| (−0.051, 0.338, 0.307) | −1.7524 | −1.7541 | 1.1496 | 1.1495 |
| (−0.496, 0.232, −0.011) | −1.6188 | −1.6187 | 1.2089 | 1.2089 |
| (0.48, 0.237, 0.028) | −1.6199 | −1.6197 | 1.2083 | 1.2083 |
| (0.488, 0.298, −0.071) | −1.6188 | −1.6187 | 1.2087 | 1.2087 |
| (0.449, 0.338, 0.057) | −1.6255 | −1.6252 | 1.2054 | 1.2054 |
| (−0.496, 0.232, 0.239) | −1.6188 | −1.6188 | 1.2090 | 1.2090 |
| (0.48, 0.237, 0.278) | −1.6199 | −1.6198 | 1.2083 | 1.2084 |
| (0.488, 0.298, 0.179) | −1.6189 | −1.6188 | 1.2087 | 1.2087 |
| (0.449, 0.338, 0.307) | −1.6255 | −1.6253 | 1.2053 | 1.2054 |
| (−0.496, 0.482, −0.011) | −1.6177 | −1.6177 | 1.2089 | 1.2089 |
| (0.48, 0.487, 0.028) | −1.6188 | −1.6188 | 1.2084 | 1.2084 |
| (0.488, −0.452, −0.071) | −1.6181 | −1.6182 | 1.2088 | 1.2087 |
| (0.449, −0.412, 0.057) | −1.6249 | −1.6249 | 1.2057 | 1.2057 |
| (−0.496, 0.482, 0.239) | −1.6178 | −1.6178 | 1.2090 | 1.2090 |
| (0.48, 0.487, 0.278) | −1.6188 | −1.6188 | 1.2085 | 1.2085 |
| (0.488, −0.452, 0.179) | −1.6181 | −1.6181 | 1.2088 | 1.2088 |
| (0.449, −0.412, 0.307) | −1.6249 | −1.6249 | 1.2057 | 1.2057 |
| (−0.496, 0.482, 0.489) | −1.6178 | −1.6177 | 1.2090 | 1.2090 |
| (0.48, 0.487, −0.472) | −1.6188 | −1.6188 | 1.2085 | 1.2085 |
| (0.488, −0.452, 0.429) | −1.6182 | −1.6181 | 1.2089 | 1.2088 |
| (0.449, −0.412, −0.443) | −1.6249 | −1.6249 | 1.2057 | 1.2056 |

Over all the bands, weighted by how near each level is to its edge, the root mean square miss is 0.9 meV. The series doesn't overshoot the calculated edges.

### Valleys and band edges

A valley is a minimum of a band's distance from the gap. Minima with a barrier of under 15 meV between them count as one valley, which is placed at a point of symmetry if it holds one, and its depth is that of its lowest point. These lie within 0.3 eV of their edge. Copies are those that symmetry makes, less any that are joined in that way, and more copies or bands hold more carriers at the same energy.

| Carriers | k | Depth (eV) | Copies | Bands |
| --- | --- | --- | --- | --- |
| holes | (0.5, 0.5, 0.5) | 0.000 | 1 | 1 |
| holes | (0.5, 0.5, 0) | 0.076 | 1 | 1 |
| holes | (0.5, 0.5, 0) | 0.112 | 1 | 1 |
| holes | (0.5, 0, 0.5) | 0.132 | 1 | 1 |
| holes | (0.5, 0, 0.5) | 0.152 | 1 | 1 |
| holes | (0.5, 0, 0) | 0.168 | 1 | 1 |
| holes | (0.5, 0.5, 0.5) | 0.183 | 1 | 1 |
| holes | (0.5, 0, 0) | 0.196 | 1 | 1 |
| holes | (0.5, 0.5, 0) | 0.233 | 1 | 1 |
| holes | (0.5, 0.5, 0) | 0.261 | 1 | 1 |
| electrons | (0, 0, 0.5) | 0.000 | 1 | 1 |
| electrons | (0, 0.5, 0.5) | 0.151 | 1 | 1 |
| electrons | (0, 0, 0) | 0.182 | 1 | 1 |
| electrons | (0.5, 0, 0.5) | 0.219 | 1 | 1 |
| electrons | (0, 0.5, 0.5) | 0.290 | 1 | 1 |

The highest valence band is 0.15 eV wide among the calculated points, and the lowest conduction band 0.06 eV.

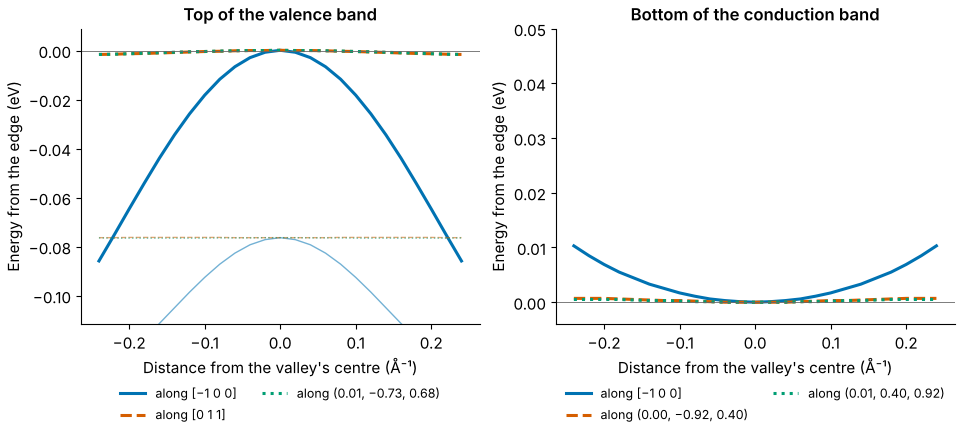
The interpolated bands of BeXe5Cl12 (S42) near each edge, in r²SCAN, along the three principal axes of that side's conductivity. Thick lines are the band at the edge, and thin ones any of the next three that come into view. The two panels have their own scales.

The band at the holes' edge, in eV from that edge, through k = (0.5, 0.5, 0.5):

| Distance (Å⁻¹) | Along [−1 0 0] | Along [0 1 1] | Along (0.01, −0.73, 0.68) |
| --- | --- | --- | --- |
| −0.24 | −0.0858 | −0.0016 | −0.0016 |
| −0.22 | −0.0753 | −0.0015 | −0.0015 |
| −0.20 | −0.0646 | −0.0013 | −0.0013 |
| −0.18 | −0.0541 | −0.0012 | −0.0011 |
| −0.16 | −0.0439 | −0.0010 | −0.0009 |
| −0.14 | −0.0344 | −0.0008 | −0.0007 |
| −0.12 | −0.0258 | −0.0006 | −0.0005 |
| −0.10 | −0.0182 | −0.0004 | −0.0004 |
| −0.08 | −0.0117 | −0.0003 | −0.0002 |
| −0.06 | −0.0066 | −0.0001 | −0.0001 |
| −0.04 | −0.0029 | 0.0000 | 0.0000 |
| −0.02 | −0.0007 | 0.0000 | 0.0000 |
| 0.00 | 0.0001 | 0.0001 | 0.0001 |
| 0.02 | −0.0007 | 0.0000 | 0.0000 |
| 0.04 | −0.0029 | 0.0000 | 0.0000 |
| 0.06 | −0.0066 | −0.0001 | −0.0001 |
| 0.08 | −0.0117 | −0.0003 | −0.0002 |
| 0.10 | −0.0182 | −0.0004 | −0.0004 |
| 0.12 | −0.0258 | −0.0006 | −0.0005 |
| 0.14 | −0.0344 | −0.0008 | −0.0007 |
| 0.16 | −0.0439 | −0.0010 | −0.0009 |
| 0.18 | −0.0541 | −0.0012 | −0.0011 |
| 0.20 | −0.0646 | −0.0013 | −0.0013 |
| 0.22 | −0.0753 | −0.0015 | −0.0015 |
| 0.24 | −0.0858 | −0.0016 | −0.0016 |

Its rise is its mean move away from the gap at ±0.04 Å⁻¹, and a parabola has m/mₑ = 3.81 eV Å² × k² over that rise. These masses are the fitted series' at this one point, and the next section's average over all the warm carriers.

| Along | Rise (meV) | Mass (mₑ) |
| --- | --- | --- |
| [−1 0 0] | 3.00 | 2.0 |
| [0 1 1] | 0.10 | flat |
| (0.01, −0.73, 0.68) | 0.10 | flat |

The band at the electrons' edge, in eV from that edge, through k = (0, 0, 0.5):

| Distance (Å⁻¹) | Along [−1 0 0] | Along (0.00, −0.92, 0.40) | Along (0.01, 0.40, 0.92) |
| --- | --- | --- | --- |
| −0.24 | 0.0103 | 0.0007 | 0.0005 |
| −0.22 | 0.0085 | 0.0007 | 0.0005 |
| −0.20 | 0.0069 | 0.0007 | 0.0005 |
| −0.18 | 0.0055 | 0.0006 | 0.0005 |
| −0.16 | 0.0044 | 0.0005 | 0.0004 |
| −0.14 | 0.0033 | 0.0004 | 0.0003 |
| −0.12 | 0.0025 | 0.0003 | 0.0003 |
| −0.10 | 0.0017 | 0.0003 | 0.0002 |
| −0.08 | 0.0011 | 0.0002 | 0.0001 |
| −0.06 | 0.0006 | 0.0001 | 0.0001 |
| −0.04 | 0.0003 | 0.0000 | 0.0000 |
| −0.02 | 0.0001 | 0.0000 | 0.0000 |
| 0.00 | 0.0000 | 0.0000 | 0.0000 |
| 0.02 | 0.0001 | 0.0000 | 0.0000 |
| 0.04 | 0.0003 | 0.0000 | 0.0000 |
| 0.06 | 0.0006 | 0.0001 | 0.0001 |
| 0.08 | 0.0011 | 0.0002 | 0.0001 |
| 0.10 | 0.0017 | 0.0003 | 0.0002 |
| 0.12 | 0.0025 | 0.0003 | 0.0003 |
| 0.14 | 0.0033 | 0.0004 | 0.0003 |
| 0.16 | 0.0044 | 0.0005 | 0.0004 |
| 0.18 | 0.0055 | 0.0006 | 0.0005 |
| 0.20 | 0.0069 | 0.0007 | 0.0005 |
| 0.22 | 0.0085 | 0.0007 | 0.0005 |
| 0.24 | 0.0103 | 0.0007 | 0.0005 |

Its rises and masses are found in the same way. A rise that is smaller than the fit's miss gives only a rough mass.

| Along | Rise (meV) | Mass (mₑ) |
| --- | --- | --- |
| [−1 0 0] | 0.30 | 20 |
| (0.00, −0.92, 0.40) | 0.00 | flat |
| (0.01, 0.40, 0.92) | 0.00 | flat |

### Effective masses

The mass that counts for conduction averages over every valley and band that the carriers occupy. With one time τ between collisions, σ = ne²τ/m, so the calculated σ/τ and n give the tensor 1/m without any knowledge of τ.

For holes at 300 K, BoltzTraP2 returned these densities and conductivities, with σ/τ in 10¹⁶ S/(m s):

| Fermi level into the band (eV) | Holes per cm³ | xx | xy | xz | yy | yz | zz |
| --- | --- | --- | --- | --- | --- | --- | --- |
| −0.260 | 1.30×10¹⁶ | 0.0139 | 0.0000 | −0.0002 | 0.0000 | 0.0000 | 0.0000 |
| −0.240 | 2.82×10¹⁶ | 0.0301 | 0.0000 | −0.0004 | 0.0000 | 0.0000 | 0.0001 |
| −0.220 | 6.12×10¹⁶ | 0.0653 | −0.0001 | −0.0009 | 0.0001 | 0.0000 | 0.0001 |
| −0.200 | 1.33×10¹⁷ | 0.1416 | −0.0002 | −0.0020 | 0.0002 | 0.0000 | 0.0002 |
| −0.180 | 2.88×10¹⁷ | 0.3068 | −0.0004 | −0.0044 | 0.0005 | 0.0001 | 0.0005 |
| −0.160 | 6.23×10¹⁷ | 0.6645 | −0.0009 | −0.0095 | 0.0010 | 0.0002 | 0.0011 |
| −0.140 | 1.35×10¹⁸ | 1.4379 | −0.0018 | −0.0205 | 0.0021 | 0.0004 | 0.0025 |
| −0.120 | 2.91×10¹⁸ | 3.1052 | −0.0040 | −0.0442 | 0.0046 | 0.0008 | 0.0054 |
| −0.100 | 6.27×10¹⁸ | 6.6776 | −0.0086 | −0.0951 | 0.0099 | 0.0017 | 0.0116 |
| −0.080 | 1.34×10¹⁹ | 14.2301 | −0.0182 | −0.2026 | 0.0209 | 0.0037 | 0.0251 |
| −0.060 | 2.82×10¹⁹ | 29.7635 | −0.0381 | −0.4236 | 0.0433 | 0.0079 | 0.0539 |
| −0.040 | 5.76×10¹⁹ | 60.0124 | −0.0764 | −0.8529 | 0.0861 | 0.0170 | 0.1153 |

Between those rows, the 1.0×10¹⁷ holes per cm³ of a net doping of 10¹⁷ have this σ/τ, in the same unit:

```
    0.106717    -0.000137    -0.001520
   -0.000137     0.000158     0.000027
   -0.001520     0.000027     0.000183
```

Dividing by ne²/mₑ = 0.2818, also in that unit, gives 1/m in 1/mₑ:

```
    0.37871    -0.00049    -0.00540
   -0.00049     0.00056     0.00010
   -0.00540     0.00010     0.00065
```

Its principal masses are 2.6 along [1 0 0], over 30 along [0 1 1] and over 30 along (−0.01, 0.73, −0.68). The conductivity mass of grains side by side is their harmonic mean, 7.90 mₑ. The Fermi level lies 0.207 eV from the edge, inside the gap, where one parabolic band of free electrons would hold 8.26×10¹⁵ per cm³. The density-of-states mass is therefore (1.00×10¹⁷/8.26×10¹⁵)^(2/3) = 5.27 mₑ.

With four different tenths of the k-points left out of the fit, though never the two at the edges, the conductivity mass is 7.898, 7.901, 7.896 and 7.897. Its largest change, 0.0043 mₑ, is taken as the error from the sampling.

For electrons at 300 K, BoltzTraP2 returned these densities and conductivities, with σ/τ in 10¹⁶ S/(m s):

| Fermi level into the band (eV) | Electrons per cm³ | xx | xy | xz | yy | yz | zz |
| --- | --- | --- | --- | --- | --- | --- | --- |
| −0.290 | 1.11×10¹⁶ | 0.0014 | 0.0000 | 0.0000 | 0.0000 | 0.0000 | 0.0000 |
| −0.270 | 2.41×10¹⁶ | 0.0029 | 0.0000 | 0.0000 | 0.0000 | 0.0000 | 0.0000 |
| −0.250 | 5.23×10¹⁶ | 0.0064 | 0.0000 | −0.0001 | 0.0000 | 0.0000 | 0.0000 |
| −0.230 | 1.13×10¹⁷ | 0.0138 | 0.0000 | −0.0002 | 0.0000 | 0.0000 | 0.0000 |
| −0.210 | 2.46×10¹⁷ | 0.0299 | −0.0001 | −0.0004 | 0.0001 | 0.0000 | 0.0000 |
| −0.190 | 5.33×10¹⁷ | 0.0648 | −0.0001 | −0.0010 | 0.0001 | 0.0000 | 0.0001 |
| −0.170 | 1.15×10¹⁸ | 0.1404 | −0.0003 | −0.0021 | 0.0003 | −0.0001 | 0.0002 |
| −0.150 | 2.50×10¹⁸ | 0.3039 | −0.0005 | −0.0045 | 0.0006 | −0.0001 | 0.0004 |
| −0.130 | 5.40×10¹⁸ | 0.6567 | −0.0012 | −0.0096 | 0.0012 | −0.0003 | 0.0008 |
| −0.110 | 1.16×10¹⁹ | 1.4141 | −0.0025 | −0.0208 | 0.0027 | −0.0006 | 0.0017 |
| −0.090 | 2.50×10¹⁹ | 3.0222 | −0.0054 | −0.0444 | 0.0056 | −0.0013 | 0.0036 |
| −0.070 | 5.28×10¹⁹ | 6.3565 | −0.0113 | −0.0933 | 0.0117 | −0.0028 | 0.0075 |

Between those rows, the 1.0×10¹⁷ electrons per cm³ of a net doping of 10¹⁷ have this σ/τ, in the same unit:

```
    0.012164    -0.000022    -0.000179
   -0.000022     0.000023    -0.000005
   -0.000179    -0.000005     0.000015
```

Dividing by ne²/mₑ = 0.2818, also in that unit, gives 1/m in 1/mₑ:

```
    0.04317    -0.00008    -0.00063
   -0.00008     0.00008    -0.00002
   -0.00063    -0.00002     0.00005
```

Its principal masses are 23 along [1 0 0], over 30 along (0.00, 0.92, −0.40) and over 30 along (0.01, 0.40, 0.92). The conductivity mass of grains side by side is their harmonic mean, 69.3 mₑ, which says only that the band is flat and its carriers are localised. The Fermi level lies 0.233 eV from the edge, inside the gap, where one parabolic band of free electrons would hold 3.03×10¹⁵ per cm³. The density-of-states mass is therefore (1.00×10¹⁷/3.03×10¹⁵)^(2/3) = 10.3 mₑ.

With four different tenths of the k-points left out of the fit, though never the two at the edges, the conductivity mass is 69.31, 69.29, 69.27 and 69.29. Its largest change, 0.028 mₑ, is taken as the error from the sampling. BoltzTraP2's four fits and sums, for both carriers, took 15 s on 4 CPUs (AMD EPYC).

Hotter carriers reach further from the edge, where a band is no longer a parabola and other valleys begin:

| Carriers | T (K) | Lightest | Middle | Heaviest | Conductivity mass | Density-of-states mass |
| --- | --- | --- | --- | --- | --- | --- |
| holes | 300 | 2.64 | over 30 | over 30 | 7.90 | 5.27 |
| holes | 600 | 5.03 | over 30 | over 30 | 14.9 | 5.05 |
| holes | 900 | 8.00 | over 30 | over 30 | 23.5 | 5.40 |
| electrons | 300 | 23.2 | over 30 | over 30 | over 30 | 10.3 |
| electrons | 600 | over 30 | over 30 | over 30 | over 30 | 6.58 |
| electrons | 900 | over 30 | over 30 | over 30 | over 30 | 5.42 |

### Polarons

A carrier in a polar crystal polarises the ions round it, and drags that cloud along. The coupling comes from the gap between the electronic permittivity ε∞ and the static one ε₀, which were calculated with the infrared response:

```
    2.689     0.055    -0.146
    0.055     2.584    -0.144
   -0.146    -0.144     2.473
```

```
    3.370     0.120    -0.279
    0.120     3.091    -0.256
   -0.279    -0.256     2.697
```

For long waves along x, y and z the longitudinal modes are the zeros of ε(ω), and each contributes a part of 1/ε∞ − 1/ε₀, here divided by three for the mean over the directions. The strongest are:

| Wave along | Energy (meV) | Frequency (THz) | Part of 1/ε∞ − 1/ε₀ |
| --- | --- | --- | --- |
| x | 63.3 | 15.31 | 0.0079 |
| z | 77.8 | 18.81 | 0.0021 |
| y | 9.6 | 2.32 | 0.0016 |
| y | 11.1 | 2.69 | 0.0015 |
| x | 8.5 | 2.06 | 0.0014 |
| y | 77.4 | 18.71 | 0.0013 |
| y | 7.4 | 1.79 | 0.0013 |
| x | 12.6 | 3.04 | 0.0012 |
| x | 62.8 | 15.18 | 0.0010 |
| y | 7.5 | 1.80 | 0.0010 |
| y | 76.9 | 18.59 | 0.0010 |
| x | 2.1 | 0.50 | 0.0010 |
| z | 15.6 | 3.76 | 0.0010 |
| x | 6.3 | 1.53 | 0.0009 |
| y | 4.9 | 1.19 | 0.0008 |
| y | 9.4 | 2.28 | 0.0008 |
| z | 9.3 | 2.24 | 0.0008 |
| y | 12.5 | 3.03 | 0.0008 |
| x | 7.6 | 1.83 | 0.0008 |
| y | 15.6 | 3.76 | 0.0007 |
| x | 10.0 | 2.41 | 0.0007 |
| x | 2.3 | 0.55 | 0.0006 |
| y | 7.6 | 1.83 | 0.0006 |
| y | 3.2 | 0.77 | 0.0006 |
| y | 7.0 | 1.69 | 0.0006 |
| x | 9.0 | 2.18 | 0.0006 |
| x | 3.4 | 0.83 | 0.0005 |
| y | 5.3 | 1.28 | 0.0005 |
| z | 9.9 | 2.41 | 0.0005 |
| z | 9.4 | 2.28 | 0.0005 |

All of them add up to 0.0574. They are replaced by the one phonon that a slow carrier would absorb as often, which is 9.7 meV at 300 K.

The electrons have a mass over 30, so they are localised already, and the models of a polaron and a hydrogen-like dopant don't apply to them.

For holes, with their conductivity mass at 300 K, Fröhlich's coupling is α = (1/ε∞ − 1/ε₀) √(m Ry/ħω) = 0.0574 × √(7.90 × 13.606/0.0097) = 6.05. Feynman's model ties the carrier by a spring to a second particle that stands for the cloud, and chooses its two frequencies v and w, in units of ω, to make the energy least. At 0 K they are 4.71 and 1.86, which binds the polaron by 65.5 meV. At 300 K the free energy is least for 22.76 and 14.34. The length √(ħ/mω) is 10.0 Å, so the radius is 10.0 × √(3v/(2(v² − w²))) = 3.3 Å. That is under 5 Å, no more than a few bonds, so the continuum fails: its binding isn't to be believed, and its mass and mobility aren't given. Such a carrier is likely to trap itself on one site and move by hopping.

| Carriers | T (K) | Phonon (meV) | α | v | w | Radius (Å) |
| --- | --- | --- | --- | --- | --- | --- |
| holes | 300 | 9.7 | 6.05 | 22.76 | 14.34 | 3.3 |
| holes | 600 | 9.7 | 6.04 | 41.38 | 30.40 | 2.8 |
| holes | 900 | 9.6 | 6.06 | 60.20 | 47.10 | 2.5 |

The model takes one round, parabolic band, with its mass at 300 K in every row, and one phonon, and leaves out the short-range pull of the lattice, which can trap a carrier even where the radius is large.

### The undoped crystal, and its dopants

A band holds carriers as N = 2(m kT/2πħ²)^(3/2) levels at its edge would, with m the density-of-states mass above. Heat then excites nᵢ = √(N_c N_v) exp(−E_g/2kT) of each kind. The gap is 2.766 + 3.615 = 6.381 eV, with the correction from the dielectric-dependent hybrid of r²SCAN, and is kept at its value for atoms at rest. Hybrids differ in how much exact exchange they mix in, and so in the gap. In the calculation of this polymorph's optics, HSE06 widens it by 4.137 − 2.754 = 1.383 eV. That would multiply nᵢ at 300 K by exp((3.615 − 1.383) eV/2kT), which is about 5.6×10¹⁸, and shows how uncertain nᵢ is.

| T (K) | N_c (per cm³) | N_v (per cm³) | E_g/2kT | nᵢ (per cm³) | Fermi level above the valence top (eV) |
| --- | --- | --- | --- | --- | --- |
| 300 | 8.29×10²⁰ | 3.04×10²⁰ | 123.42 | 1.26×10⁻³³ | 3.178 |
| 600 | 1.20×10²¹ | 8.07×10²⁰ | 61.71 | 1.56×10⁻⁶ | 3.180 |
| 900 | 1.65×10²¹ | 1.64×10²¹ | 41.14 | 2230 | 3.190 |

A singly charged acceptor that kept the band's shape would hold one of its holes as a hydrogen atom does. With the mean static permittivity of 3.053, it is bound by 13.606 eV × 7.90/3.053² = 11500 meV, at a radius of 0.529 Å × 3.053/7.90 = 0.20 Å. That is under 5 Å, too small for this picture, so the real level depends on the dopant and is likely to be deep.

### Limits

A mass's error bar is its largest change when a tenth of the k-points is left out of the fit. That covers the sampling alone, and not the functional or the model. No Boltzmann mobility is given for holes. The holes' conductivity mass is over 3 electron masses, so they would go only about an atomic spacing between collisions, and band transport doesn't describe them. No Boltzmann mobility is given for electrons. The electrons' conductivity mass is over 3 electron masses, so they would go only about an atomic spacing between collisions, and band transport doesn't describe them. Whether the crystal can be doped is a question for its defects.
